# Thermal conductivity of the lattice: VBSO3, polymorph S2

The DFT runs are in VASP (r²SCAN+rVV10).

The nominal charges in VBSO3 are V +5, B +3, S -2 and O -2.

The phonons here are calculated in the learned interatomic potential that was used for the structure search.

Phonons carry heat in two ways. Each mode travels as a particle until it is scattered, which gives κ = Σ c·v·v·τ/V from its heat capacity c, group velocity v and lifetime τ. Where branches lie closer together than their widths, heat also passes between them like a wave. That second part, the coherence, comes from the terms of the Green–Kubo formula that join two different branches at one wave vector, each weighted by a Lorentzian of their difference in frequency with the sum of their widths. It is negligible in simple crystals, but its share grows with temperature, and it can dominate in large or soft cells. Both need the modes' widths, and so the cubic part of the energy.

## Polymorph S2

The structure (24 atoms in the primitive cell) is at rest in the potential, and its harmonic constants come from a supercell of 3120 atoms.

### How anharmonic it is

Six supercells were drawn at each temperature from the harmonic phonons' own distribution of displacements, with zero-point motion and without modes under 0.3 THz. The measure is the rms of the force that the harmonic constants miss, over the rms of the whole force. The test's supercell is smaller than the phonons', and has harmonic constants of its own. Perturbation theory is taken here to be rough where that passes 0.4.

| T (K) | All atoms | B | O | S | V |
| --- | --- | --- | --- | --- | --- |
| 100 | 0.223 | 0.226 | 0.223 | 0.181 | 0.232 |
| 300 | 0.246 | 0.253 | 0.246 | 0.222 | 0.236 |
| 600 | 0.315 | 0.289 | 0.327 | 0.304 | 0.323 |

### Third-order force constants

Each atom of the primitive cell was moved by ±0.03 Å along each axis, together with each atom within 4.90 Å of it, in a supercell of 144 atoms. That took 34,920 supercells. From the force F on a third atom, Φ = −[F(+,+) − F(+,−) − F(−,+) + F(−,−)]/(4h²), where h is the step. The constants were kept for the 20,274 ordered sets of three atoms, the first in the primitive cell, that all lie within that range of one another. They should not depend on the order of the three, and averaging over the orders changed them by 0.35%. They should also sum to zero over any one atom, since moving the whole crystal costs nothing. The cut-off breaks that rule slightly, and restoring it changed them by 1.15%.

### Widths

A mode decays into two others, or merges with one, at a rate given by the golden rule, and its width is that rate over 2π. The sum runs over a mesh of 245 wave vectors, of which 123 are distinct, with tetrahedra for the conservation of energy. Natural isotopes add a width that doesn't depend on temperature. Widths here are full widths in THz, and a lifetime is τ = 1/(2π × width). These are the optical modes at Γ. The rule fails for a mode that is wider than its frequency, and overstates the isotopes' width in a flat branch. No separate long-range electric term is added to the phonons, so the splitting of longitudinal from transverse optical modes is missing at Γ and rough near it.

| Mode | THz | Width at 100 K | 300 K | 600 K | From isotopes | Lifetime at 300 K (ps) |
| --- | --- | --- | --- | --- | --- | --- |
| 4 | 1.84 | 0.0151 | 0.0648 | 0.1358 | 0.0000 | 2.45 |
| 5 | 2.94 | 0.0172 | 0.0775 | 0.1640 | 0.0002 | 2.05 |
| 6 | 3.28 | 0.0150 | 0.0718 | 0.1540 | 0.0005 | 2.20 |
| 7 | 3.37 | 0.0099 | 0.0465 | 0.0981 | 0.0007 | 3.37 |
| 8 | 3.58 | 0.0230 | 0.1091 | 0.2326 | 0.0005 | 1.45 |
| 9 | 3.78 | 0.0072 | 0.0354 | 0.0758 | 0.0002 | 4.47 |
| 10 | 4.21 | 0.0191 | 0.0932 | 0.2005 | 0.0001 | 1.70 |
| 11 | 4.21 | 0.0097 | 0.0450 | 0.0953 | 0.0005 | 3.50 |
| 12 | 4.52 | 0.0168 | 0.0797 | 0.1733 | 0.0001 | 2.00 |
| 13 | 4.92 | 0.0694 | 0.2436 | 0.5006 | 0.0001 | 0.653 |
| 14 | 4.96 | 0.0257 | 0.1233 | 0.2700 | 0.0002 | 1.29 |
| 15 | 5.52 | 0.0173 | 0.0646 | 0.1364 | 0.0002 | 2.46 |
| 16 | 6.03 | 0.0159 | 0.0681 | 0.1474 | 0.0002 | 2.33 |
| 17 | 6.13 | 0.0336 | 0.1184 | 0.2473 | 0.0002 | 1.34 |
| 18 | 6.83 | 0.0413 | 0.1481 | 0.3098 | 0.0004 | 1.07 |
| 19 | 6.98 | 0.0625 | 0.1835 | 0.3713 | 0.0024 | 0.856 |
| 20 | 7.16 | 0.0625 | 0.2030 | 0.4185 | 0.0012 | 0.780 |
| 21 | 7.26 | 0.0424 | 0.1377 | 0.2845 | 0.0003 | 1.15 |
| 22 | 7.59 | 0.0864 | 0.2623 | 0.5373 | 0.0023 | 0.601 |
| 23 | 7.77 | 0.0232 | 0.0730 | 0.1499 | 0.0032 | 2.09 |
| 24 | 8.01 | 0.0405 | 0.1175 | 0.2382 | 0.0021 | 1.33 |
| 25 | 8.18 | 0.0301 | 0.1000 | 0.2087 | 0.0018 | 1.56 |
| 26 | 8.22 | 0.0337 | 0.1093 | 0.2273 | 0.0018 | 1.43 |
| 27 | 8.55 | 0.1057 | 0.3126 | 0.6400 | 0.0010 | 0.507 |
| 28 | 8.90 | 0.0272 | 0.0875 | 0.1831 | 0.0034 | 1.75 |
| 29 | 9.31 | 0.0269 | 0.0821 | 0.1696 | 0.0037 | 1.85 |
| 30 | 9.36 | 0.0563 | 0.1570 | 0.3202 | 0.0013 | 1.01 |
| 31 | 9.69 | 0.0319 | 0.1173 | 0.2521 | 0.0006 | 1.35 |
| 32 | 9.86 | 0.0389 | 0.1110 | 0.2287 | 0.0022 | 1.41 |
| 33 | 10.09 | 0.0478 | 0.1603 | 0.3359 | 0.0002 | 0.992 |
| 34 | 10.16 | 0.0373 | 0.1105 | 0.2295 | 0.0013 | 1.42 |
| 35 | 10.83 | 0.0389 | 0.1074 | 0.2178 | 0.0025 | 1.45 |
| 36 | 11.10 | 0.0489 | 0.1394 | 0.2902 | 0.0002 | 1.14 |
| 37 | 11.31 | 0.0703 | 0.1941 | 0.3932 | 0.0050 | 0.800 |
| 38 | 11.60 | 0.0762 | 0.2425 | 0.5090 | 0.0030 | 0.648 |
| 39 | 12.57 | 0.0831 | 0.2195 | 0.4560 | 0.0014 | 0.721 |
| 40 | 12.72 | 0.0871 | 0.2227 | 0.4536 | 0.0013 | 0.711 |
| 41 | 13.00 | 0.0988 | 0.2696 | 0.5559 | 0.0009 | 0.588 |
| 42 | 13.33 | 0.1258 | 0.3104 | 0.6229 | 0.0008 | 0.511 |
| 43 | 13.90 | 0.1008 | 0.2453 | 0.4968 | 0.0031 | 0.641 |
| 44 | 14.11 | 0.0743 | 0.2166 | 0.4641 | 0.0063 | 0.714 |
| 45 | 15.04 | 0.1040 | 0.2304 | 0.4601 | 0.0044 | 0.678 |
| 46 | 15.26 | 0.1685 | 0.3543 | 0.6953 | 0.0048 | 0.443 |
| 47 | 16.99 | 0.1562 | 0.3162 | 0.6119 | 0.0145 | 0.481 |
| 48 | 17.37 | 0.1726 | 0.3381 | 0.6438 | 0.0127 | 0.454 |
| 49 | 17.44 | 0.0488 | 0.0843 | 0.1544 | 0.0352 | 1.33 |
| 50 | 17.61 | 0.0969 | 0.2015 | 0.3955 | 0.0219 | 0.713 |
| 51 | 17.70 | 0.1047 | 0.2007 | 0.3796 | 0.0198 | 0.722 |
| 52 | 18.40 | 0.0405 | 0.0679 | 0.1237 | the rule fails | none |
| 53 | 19.55 | 0.1521 | 0.2813 | 0.5406 | 0.0097 | 0.547 |
| 54 | 19.66 | 0.1340 | 0.2468 | 0.4722 | 0.0171 | 0.603 |
| 55 | 20.85 | 0.0533 | 0.0962 | 0.1935 | 1.5593 | 0.0961 |
| 56 | 21.16 | 0.0650 | 0.1191 | 0.2424 | 0.3943 | 0.310 |
| 57 | 21.66 | 0.0431 | 0.0761 | 0.1473 | 1.1965 | 0.125 |
| 58 | 22.14 | 0.0573 | 0.1816 | 0.3936 | 0.8850 | 0.149 |
| 59 | 25.35 | 0.3579 | 0.5333 | 0.9292 | 0.0352 | 0.280 |
| 60 | 25.97 | 0.2879 | 0.4131 | 0.7109 | 0.0473 | 0.346 |
| 61 | 26.98 | 0.1050 | 0.1516 | 0.2594 | 0.1132 | 0.601 |
| 62 | 27.00 | 0.0653 | 0.0973 | 0.1706 | 0.0693 | 0.955 |
| 63 | 29.30 | 0.1412 | 0.2093 | 0.3674 | 0.0934 | 0.526 |
| 64 | 29.33 | 0.1950 | 0.2944 | 0.5222 | 0.1012 | 0.402 |
| 65 | 35.86 | 0.1757 | 0.2880 | 0.5172 | 0.0000 | 0.553 |
| 66 | 36.38 | 0.1533 | 0.2904 | 0.5513 | 0.5352 | 0.193 |
| 67 | 36.69 | 0.1433 | 0.2724 | 0.5160 | 1.2000 | 0.108 |
| 68 | 37.39 | 0.2085 | 0.2839 | 0.4617 | 0.4348 | 0.221 |
| 69 | 40.59 | 0.1467 | 0.2438 | 0.4156 | 1.6348 | 0.0847 |
| 70 | 40.72 | 0.1846 | 0.2540 | 0.4013 | 2.8207 | 0.0518 |
| 71 | 41.09 | 0.3986 | 0.5859 | 0.9513 | 0.0572 | 0.247 |
| 72 | 41.24 | 0.2975 | 0.4358 | 0.7066 | 0.6396 | 0.148 |

Over the whole mesh at 300 K, with the branches numbered by frequency and the means weighted by heat capacity:

| Branch | Mean THz | Heat capacity (kJ/(m³ K)) | Mean speed (km/s) | Mean width (THz) | Particle conductivity (mW/(m K)) |
| --- | --- | --- | --- | --- | --- |
| 1 | 2.04 | 46.2 | 2.218 | 0.0368 | 817.3 |
| 2 | 2.42 | 46.0 | 2.073 | 0.0404 | 787.7 |
| 3 | 2.80 | 45.9 | 1.643 | 0.0566 | 443.2 |
| 4 | 3.04 | 45.9 | 1.251 | 0.0563 | 179.2 |
| 5 | 3.29 | 45.8 | 1.170 | 0.0557 | 99.7 |
| 6 | 3.51 | 45.6 | 0.968 | 0.0717 | 50.4 |
| 7 | 3.71 | 45.5 | 0.897 | 0.0733 | 40.3 |
| 8 | 3.92 | 45.3 | 1.104 | 0.0731 | 60.9 |
| 9 | 4.17 | 45.1 | 1.173 | 0.0658 | 71.6 |
| 10 | 4.44 | 44.9 | 1.082 | 0.0801 | 48.2 |
| 11 | 4.69 | 44.7 | 0.881 | 0.0905 | 28.1 |
| 12 | 4.93 | 44.5 | 1.049 | 0.0899 | 36.5 |
| 13 | 5.18 | 44.2 | 0.930 | 0.0992 | 28.5 |
| 14 | 5.38 | 44.0 | 1.076 | 0.1016 | 34.2 |
| 15 | 5.67 | 43.7 | 1.193 | 0.0954 | 42.5 |
| 16 | 5.95 | 43.5 | 1.030 | 0.1115 | 31.8 |
| 17 | 6.24 | 43.1 | 1.148 | 0.1331 | 34.5 |
| 18 | 6.65 | 42.7 | 0.869 | 0.1573 | 14.8 |
| 19 | 6.93 | 42.3 | 0.739 | 0.1695 | 9.7 |
| 20 | 7.12 | 42.1 | 0.654 | 0.1538 | 8.2 |
| 21 | 7.32 | 41.8 | 0.632 | 0.1486 | 8.2 |
| 22 | 7.51 | 41.6 | 0.672 | 0.1377 | 8.9 |
| 23 | 7.69 | 41.3 | 0.704 | 0.1292 | 10.9 |
| 24 | 7.97 | 41.0 | 0.842 | 0.1651 | 12.0 |
| 25 | 8.26 | 40.6 | 0.781 | 0.1419 | 12.2 |
| 26 | 8.49 | 40.3 | 0.689 | 0.1276 | 9.9 |
| 27 | 8.69 | 40.0 | 0.781 | 0.1474 | 11.1 |
| 28 | 8.98 | 39.5 | 0.641 | 0.1466 | 7.5 |
| 29 | 9.29 | 39.1 | 0.585 | 0.1224 | 7.7 |
| 30 | 9.47 | 38.8 | 0.597 | 0.1326 | 6.6 |
| 31 | 9.68 | 38.5 | 0.677 | 0.1367 | 8.2 |
| 32 | 9.91 | 38.2 | 0.665 | 0.1543 | 6.8 |
| 33 | 10.22 | 37.7 | 0.918 | 0.1702 | 12.5 |
| 34 | 10.44 | 37.3 | 0.877 | 0.1592 | 11.2 |
| 35 | 10.82 | 36.7 | 0.611 | 0.1382 | 6.6 |
| 36 | 11.04 | 36.3 | 0.878 | 0.1592 | 12.4 |
| 37 | 11.43 | 35.7 | 0.578 | 0.2216 | 4.1 |
| 38 | 11.67 | 35.3 | 0.865 | 0.2037 | 8.2 |
| 39 | 12.08 | 34.6 | 0.956 | 0.1948 | 10.5 |
| 40 | 12.45 | 34.0 | 0.893 | 0.2400 | 8.0 |
| 41 | 13.17 | 32.8 | 0.529 | 0.3255 | 2.0 |
| 42 | 13.58 | 32.1 | 0.679 | 0.2629 | 3.7 |
| 43 | 13.99 | 31.4 | 0.869 | 0.2402 | 6.5 |
| 44 | 14.29 | 30.8 | 0.866 | 0.2448 | 6.5 |
| 45 | 14.91 | 29.8 | 0.784 | 0.3394 | 3.4 |
| 46 | 15.34 | 29.0 | 0.546 | 0.2926 | 1.9 |
| 47 | 16.97 | 26.2 | 0.941 | 0.3568 | 4.0 |
| 48 | 17.17 | 25.9 | 0.881 | 0.3351 | 3.6 |
| 49 | 17.43 | 25.4 | 0.475 | 0.2215 | 1.6 |
| 50 | 17.60 | 25.1 | 0.410 | 0.1899 | 1.4 |
| 51 | 17.73 | 24.9 | 0.396 | 0.2059 | 1.4 |
| 52 | 18.40 | 23.8 | 0.044 | the rule fails | 0.0 |
| 53 | 19.60 | 21.9 | 0.206 | 0.3172 | 0.2 |
| 54 | 19.97 | 21.3 | 0.736 | 0.2392 | 3.2 |
| 55 | 20.93 | 19.8 | 0.269 | 0.7867 | 0.2 |
| 56 | 21.19 | 19.4 | 0.627 | 0.5005 | 1.8 |
| 57 | 21.68 | 18.7 | 0.256 | 1.2039 | 0.3 |
| 58 | 22.13 | 18.1 | 0.327 | 0.8013 | 0.2 |
| 59 | 25.45 | 13.7 | 0.477 | 0.4478 | 0.5 |
| 60 | 25.82 | 13.3 | 0.488 | 0.3862 | 0.5 |
| 61 | 27.03 | 11.9 | 0.203 | 0.2327 | 0.1 |
| 62 | 27.11 | 11.8 | 0.304 | 0.1941 | 0.4 |
| 63 | 29.25 | 9.7 | 0.704 | 0.3673 | 0.8 |
| 64 | 29.80 | 9.2 | 1.316 | 0.3167 | 3.8 |
| 65 | 36.14 | 4.9 | 0.499 | 1.4807 | 0.1 |
| 66 | 36.39 | 4.7 | 0.625 | 1.3365 | 0.1 |
| 67 | 36.95 | 4.5 | 0.958 | 1.1291 | 0.2 |
| 68 | 38.19 | 3.9 | 1.723 | 0.5702 | 1.7 |
| 69 | 40.67 | 3.0 | 0.265 | 2.1443 | 0.0 |
| 70 | 40.87 | 2.9 | 0.509 | 1.5775 | 0.0 |
| 71 | 41.48 | 2.7 | 0.710 | 1.5945 | 0.1 |
| 72 | 41.92 | 2.6 | 1.418 | 0.9501 | 0.4 |

The heat capacity comes to 2.21 MJ/(m³ K), and the last column to 3.10 W/(m K). The mean mode moves at 0.87 km/s and has a width of 0.20 THz, against a mean spacing between branches of 42.55/72 = 0.59 THz. Weighted by the particle conductivity, the median speed is 3.01 km/s, the median lifetime 6.4 ps and the median mean free path 22 nm.

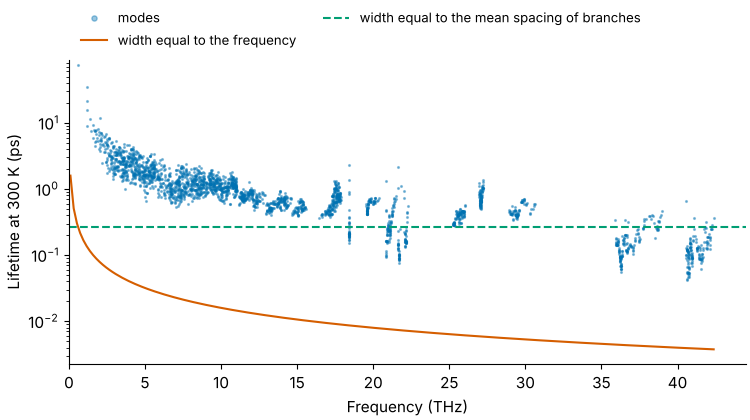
The lifetimes at 300 K of 2,500 modes of S2, picked at random from the mesh's distinct wave vectors. Modes below the dashed line overlap their neighbours, as do some above it where branches crowd. Below the solid line a mode would hardly oscillate, and none of those drawn lies there. The short lifetimes in flat branches from 18.4 THz up are probably artefacts of the rule for isotopes, which fails there.

### The conductivity

Conductivities are in W/(m K). x, y and z are the Cartesian axes in which the conventional cell's unit vectors are a = (1.000, −0.001, 0.006), b = (−0.335, 0.942, −0.010), c = (−0.199, −0.084, 0.976).

| T (K) | xx | yy | zz | yz | xz | xy | Mean as particles | Mean between branches | Mean in total | Width ÷ frequency, capped at 100%, mean by heat capacity |
| --- | --- | --- | --- | --- | --- | --- | --- | --- | --- | --- |
| 50 | 35.202 | 42.862 | 30.374 | −2.658 | 2.619 | −5.063 | 36.136 | 0.010 | 36.146 | 0.1% |
| 100 | 11.452 | 14.090 | 9.190 | −0.724 | 0.801 | −1.817 | 11.505 | 0.072 | 11.577 | 0.5% |
| 150 | 6.886 | 8.500 | 5.334 | −0.412 | 0.491 | −1.074 | 6.757 | 0.149 | 6.906 | 0.8% |
| 200 | 5.062 | 6.239 | 3.817 | −0.294 | 0.362 | −0.768 | 4.820 | 0.219 | 5.039 | 1.1% |
| 300 | 3.480 | 4.276 | 2.524 | −0.196 | 0.245 | −0.502 | 3.101 | 0.325 | 3.426 | 1.7% |
| 400 | 2.768 | 3.395 | 1.950 | −0.154 | 0.192 | −0.382 | 2.304 | 0.401 | 2.704 | 2.2% |
| 500 | 2.364 | 2.897 | 1.627 | −0.132 | 0.163 | −0.314 | 1.840 | 0.457 | 2.296 | 2.7% |
| 600 | 2.104 | 2.578 | 1.420 | −0.118 | 0.145 | −0.271 | 1.534 | 0.500 | 2.034 | 3.2% |
| 750 | 1.850 | 2.271 | 1.221 | −0.106 | 0.128 | −0.229 | 1.230 | 0.550 | 1.781 | 3.9% |
| 900 | 1.686 | 2.075 | 1.092 | −0.099 | 0.118 | −0.202 | 1.028 | 0.589 | 1.618 | 4.7% |

At 300 K the principal values are 2.46, 3.26 and 4.56, and the terms between branches give 9% of the mean. From 300 to 600 K the mean goes as T to the power −0.75, where particles with a classical heat capacity would give −1. The value at 50 K hangs on few modes, and is the least sure.

With the heat capacity C, the mean conductivity gives the diffusivity κ/C, which sets how fast a change of temperature spreads, and the effusivity √(κC), which sets how much heat a surface takes up.

| T (K) | κ (W/(m K)) | C (MJ/(m³ K)) | Diffusivity (mm²/s) | Effusivity (W √s/(m² K)) |
| --- | --- | --- | --- | --- |
| 100 | 11.6 | 0.863 | 13.4 | 3160 |
| 300 | 3.43 | 2.21 | 1.55 | 2750 |
| 600 | 2.03 | 2.90 | 0.702 | 2430 |

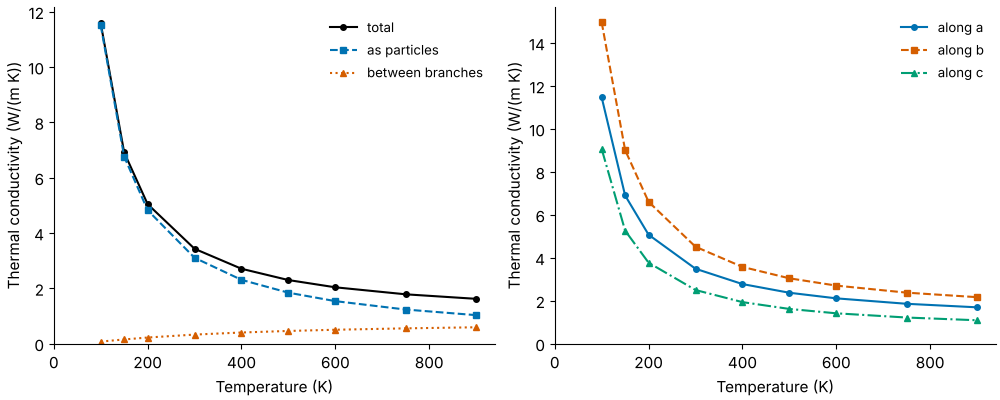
The lattice's thermal conductivity of S2, from the first run (on a mesh, with Lorentzian lines), as the mean over directions with its two parts (left), and in total along the conventional cell's axes (right).

### Which phonons carry it

| Frequency (THz) | Particle conductivity at 300 K (mW/(m K)) |
| --- | --- |
| 0.00 to 2.13 | 1556.1 |
| 2.13 to 4.25 | 978.0 |
| 4.25 to 6.38 | 296.9 |
| 6.38 to 8.51 | 93.4 |
| 8.51 to 10.64 | 72.4 |
| 10.64 to 12.76 | 53.1 |
| 12.76 to 14.89 | 21.0 |
| 14.89 to 17.02 | 7.3 |
| 17.02 to 19.14 | 8.4 |
| 19.14 to 21.27 | 4.2 |
| 21.27 to 23.40 | 1.7 |
| 23.40 to 25.52 | 0.4 |
| 25.52 to 27.65 | 1.1 |
| 27.65 to 29.78 | 2.2 |
| 29.78 to 31.91 | 2.4 |
| 31.91 to 34.03 | 0.0 |
| 34.03 to 36.16 | 0.1 |
| 36.16 to 38.29 | 1.5 |
| 38.29 to 40.41 | 0.5 |
| 40.41 to 42.54 | 0.5 |

| Mean free path up to (nm) | Share of the particle conductivity |
| --- | --- |
| 0.48 | 0.9% |
| 0.96 | 4.2% |
| 1.9 | 11.3% |
| 3.9 | 20.9% |
| 7.7 | 30.2% |
| 15 | 42.6% |
| 31 | 57.5% |
| 62 | 81.9% |
| 124 | 94.3% |

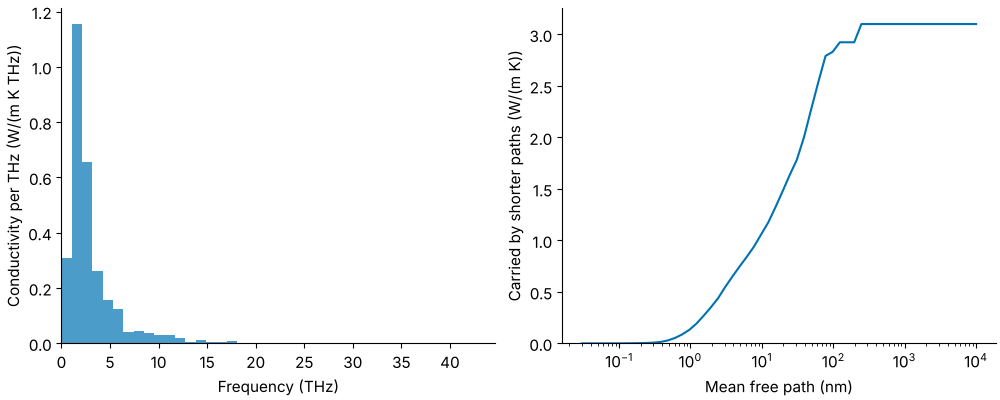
Which phonons of S2 carry the particle part of the conductivity at 300 K, by frequency (left) and accumulated over mean free path (right). Half of it comes from under 2.1 THz, and half from paths shorter than 22 nm.

Walls a distance L apart add a rate of about v/L to each mode. This is the mean conductivity with them, taking the terms between branches as unchanged, beside that of an isotopically pure crystal.

| T (K) | Large crystal | L = 10 nm | L = 30 nm | L = 100 nm | L = 1,000 nm | No isotopes |
| --- | --- | --- | --- | --- | --- | --- |
| 100 | 11.6 | 1.76 | 3.33 | 5.73 | 10.00 | 11.7 |
| 300 | 3.43 | 1.58 | 2.16 | 2.76 | 3.32 | 3.45 |
| 600 | 2.03 | 1.34 | 1.61 | 1.84 | 2.01 | 2.06 |

### Convergence

At 300 K, as means over directions in W/(m K):

| Run | Wave vectors | Range of the constants (Å) | As particles | Between branches | Total |
| --- | --- | --- | --- | --- | --- |
| Main | 245 | 4.90 | 3.101 | 0.325 | 3.426 |
| Coarser mesh | 100 | 4.90 | 2.686 | 0.323 | 3.009 |
| Coarser mesh and shorter range | 100 | 4.01 | 2.628 | 0.324 | 2.951 |

The bar below also uses the test against r²SCAN+rVV10 that was made for the thermal expansion, in which the potential's harmonic forces were 1.03 times DFT's, and its anharmonic ones 1.06 times.

The runs' differences give an error bar on the mean at 300 K. Where the finer mesh gives more, what a mesh misses is taken to go as its spacing. The particle part goes as the harmonic constants to the power 3.5, over the square of the cubic ones, and the coherence roughly as the root of the harmonic ones. Scaling each set to match DFT's forces gives the last two rows.

| Source | Arithmetic | Change (W/(m K)) |
| --- | --- | --- |
| Mesh, carried on to an endless one | (3.426 − 3.009)/(∛(245/100) − 1) | 1.198 |
| Range of the constants | 2.951 − 3.009 | −0.058 |
| The potential against DFT, in the particle part | 3.101 × (1.06²/1.03^3.5 − 1) | 0.041 |
| The potential against DFT, in the coherence | 0.325 × (1/√1.03 − 1) | −0.005 |

The root of the sum of their squares is 1.200 W/(m K).

A finite mesh misses the longest sound waves, and relaxation times treat collisions that keep the crystal momentum as if they resisted the flow. Both tend to make the value too low, and leaving out four-phonon scattering and defects makes it too high.

## The polymorph's values

At 300 K the mean is 3.4 ± 1.2 W/(m K). That bar is the mean's alone, and covers the mesh and the range of the third-order constants, and the potential's difference from DFT. It doesn't cover the harmonic supercell's size, four-phonon scattering, the shift of frequencies with temperature or defects, which may matter more.

At 300 K S2 conducts 3.48, 4.51 and 2.49 W/(m K) along its conventional axes a, b and c. Half of its particle part comes from mean free paths under 22 nm, and grains of 30 nm would bring the mean down to 2.16 W/(m K).

In S2 a coarser mesh changes the value at 300 K by −12%, so it isn't converged to better than that. The potential has no spins, so magnetic order, its heat capacity and its coupling to the lattice are left out. No separate long-range electric term is added to the phonons, so the splitting of longitudinal from transverse optical modes is missing at Γ and rough near it. The values are for a perfect crystal, and assume that the phase survives at each temperature.


